# Inelastic neutron scattering: Zn5SbSe4SCl3, polymorph F3

The nominal charges in Zn5SbSe4SCl3 are Zn +2, Sb +3, Se -2, S -2 and Cl -1.

The phonons here are calculated in the learned interatomic potential that was used for the structure search.

A neutron that creates a phonon loses that phonon's energy, so the scattering at each momentum transfer Q maps the spectrum. For one mode of angular frequency ω and eigenvector e, the strength is |Σ b·exp(−Q·U·Q/2)·(Q·e)/√m|²·(n + 1)·ħ/(2ω). Σ runs over the primitive cell's N atoms, b is the natural element's coherent scattering length in pymatgen's table, U the atom's mean square displacement, m its mass and n the mode's occupation. The dynamical matrix is taken at Q with the atoms' positions in its phases, so e already holds the phase factor through which the atoms interfere. S(Q, E) is the sum of the strengths in an energy bin, averaged over the directions of Q, and divided by N and by the bin's width. Modes under 0.1 THz are left out.

Polymorph F3 is an ensemble of orderings. This covers ordering F3-1 (Pm, 14 atoms), ordering F3-2 (P1, 28 atoms) and ordering F3-6 (P1, 28 atoms), which stand for 54%, 38% and 7% of its weight at 300 K, each for itself and for any uncalculated orderings that are assigned to it.

## Ordering F3-1

The phonons are the learned potential's, from a supercell of 1568 atoms. In each of 40 shells of Q, 0.25 1/Å thick, 100 vectors were drawn at random. The table gives S(Q, E) in thousandths of fm² per meV and atom, averaged over ranges of Q in 1/Å. Empty rows are skipped. Below the optical modes the scattering comes from few of the vectors, and is the least sure. Warming fills the low modes, but its thermal factor also weakens every one-phonon line, so the warm spectrum can lie under the cold one at high energies.

| Energy (meV) | 20 K, Q 0 to 2 | 20 K, Q 2 to 4 | 20 K, Q 4 to 6 | 20 K, Q 6 to 8 | 20 K, Q 8 to 10 | 300 K, Q 2 to 10 |
| --- | --- | --- | --- | --- | --- | --- |
| 0.0 to 1.1 | 3.4 | 7.9 | 48.9 | 45.6 | 6.8 | 188.1 |
| 1.1 to 2.2 | 3.4 | 15.7 | 37.1 | 79.5 | 156.2 | 336.5 |
| 2.2 to 3.3 | 7.4 | 62.5 | 146.2 | 223.6 | 316.8 | 675.6 |
| 3.3 to 4.4 | 5.6 | 63.6 | 103.0 | 225.0 | 329.5 | 504.0 |
| 4.4 to 5.5 | 7.7 | 85.6 | 167.3 | 312.6 | 502.9 | 596.5 |
| 5.5 to 6.6 | 14.3 | 121.3 | 271.3 | 480.5 | 690.2 | 712.9 |
| 6.6 to 7.7 | 15.1 | 160.4 | 370.8 | 632.8 | 928.8 | 830.0 |
| 7.7 to 8.8 | 12.2 | 136.6 | 303.5 | 517.9 | 797.5 | 647.1 |
| 8.8 to 9.9 | 9.6 | 117.7 | 255.1 | 451.2 | 697.9 | 518.4 |
| 9.9 to 11.0 | 7.2 | 93.7 | 204.8 | 362.5 | 542.2 | 376.4 |
| 11.0 to 12.1 | 6.1 | 79.1 | 191.0 | 325.3 | 500.4 | 322.5 |
| 12.1 to 13.2 | 7.0 | 65.4 | 165.1 | 286.5 | 457.0 | 252.3 |
| 13.2 to 14.3 | 6.4 | 60.4 | 154.1 | 263.3 | 372.8 | 203.7 |
| 14.3 to 15.5 | 0.5 | 6.4 | 15.0 | 27.6 | 47.1 | 22.6 |
| 15.5 to 16.6 | 1.9 | 17.7 | 43.6 | 77.5 | 115.5 | 57.9 |
| 16.6 to 17.7 | 0.8 | 6.1 | 15.8 | 28.0 | 42.2 | 21.0 |
| 17.7 to 18.8 | 1.0 | 8.7 | 19.1 | 37.3 | 60.5 | 27.5 |
| 18.8 to 19.9 | 1.4 | 10.7 | 26.4 | 44.9 | 73.8 | 34.6 |
| 19.9 to 21.0 | 0.9 | 6.4 | 16.7 | 34.9 | 48.0 | 23.1 |
| 21.0 to 22.1 | 2.9 | 16.1 | 44.8 | 79.6 | 128.9 | 59.9 |
| 22.1 to 23.2 | 1.2 | 8.6 | 22.3 | 37.2 | 58.7 | 27.8 |
| 23.2 to 24.3 | 2.1 | 10.4 | 31.8 | 57.9 | 86.3 | 38.3 |
| 24.3 to 25.4 | 3.1 | 13.4 | 37.3 | 70.2 | 108.3 | 46.8 |
| 25.4 to 26.5 | 3.6 | 18.3 | 51.7 | 98.6 | 144.8 | 62.6 |
| 26.5 to 27.6 | 4.3 | 18.5 | 52.0 | 100.7 | 151.3 | 59.5 |
| 27.6 to 28.7 | 4.2 | 18.4 | 58.3 | 102.9 | 144.4 | 60.4 |
| 28.7 to 29.8 | 6.0 | 28.3 | 78.8 | 155.7 | 210.3 | 79.3 |
| 29.8 to 30.9 | 6.1 | 27.5 | 78.0 | 148.9 | 210.8 | 77.3 |
| 30.9 to 32.0 | 3.5 | 17.9 | 50.8 | 90.2 | 124.3 | 44.7 |
| 32.0 to 33.1 | 4.7 | 20.8 | 60.0 | 111.1 | 158.0 | 51.6 |
| 33.1 to 34.2 | 1.5 | 8.7 | 22.5 | 35.5 | 53.3 | 17.4 |
| 34.2 to 35.3 | 3.7 | 17.4 | 55.3 | 93.7 | 136.1 | 42.0 |
| 35.3 to 36.4 | 3.4 | 16.9 | 51.3 | 90.2 | 124.0 | 40.2 |
| 36.4 to 37.5 | 0.7 | 3.2 | 7.5 | 14.6 | 22.2 | 6.6 |
| 37.5 to 38.6 | 1.0 | 4.0 | 12.7 | 23.1 | 31.3 | 11.3 |
| 38.6 to 39.7 | 0.4 | 1.9 | 5.3 | 9.7 | 12.2 | 4.6 |
| 39.7 to 40.8 | 0.8 | 3.2 | 10.9 | 18.9 | 26.0 | 10.0 |
| 40.8 to 41.9 | 0.4 | 1.5 | 5.5 | 9.2 | 14.4 | 4.9 |
| 41.9 to 43.0 | 0.1 | 0.4 | 1.0 | 2.2 | 3.6 | 1.1 |

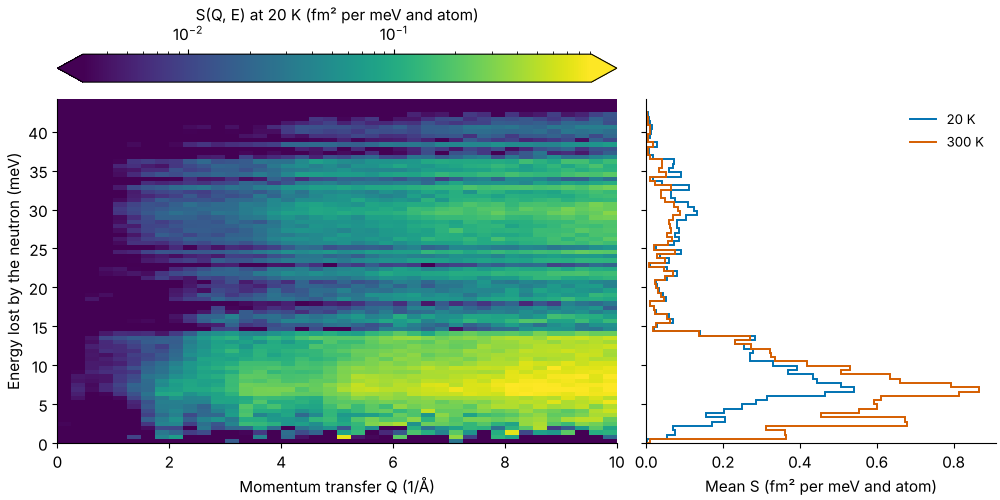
The coherent one-phonon scattering by a powder of ordering F3-1 at 20 K (left, on a logarithmic scale), and its mean over Q from 2 to 10 1/Å at two temperatures (right). The speckle comes from sampling 100 vectors in each shell of Q.

These are the peaks of the mean spectrum at 20 K. A peak is a bin, 0.55 meV wide, that stands over three combined standard errors above the dip between it and any higher one. The search starts after the first bin that lies wholly above 0.1 THz, and at most the ten highest are listed.

| Energy (meV) | THz | S (fm² per meV and atom) | Standard error of S over ten batches of directions |
| --- | --- | --- | --- |
| 6.9 | 1.67 | 0.5399 | ±0.0105 |
| 13.5 | 3.27 | 0.2844 | ±0.0071 |
| 15.7 | 3.80 | 0.0687 | ±0.0040 |
| 18.5 | 4.47 | 0.0526 | ±0.0030 |
| 21.8 | 5.27 | 0.0803 | ±0.0020 |
| 23.5 | 5.67 | 0.0585 | ±0.0014 |
| 24.6 | 5.94 | 0.0902 | ±0.0021 |
| 29.5 | 7.14 | 0.1322 | ±0.0036 |
| 32.8 | 7.94 | 0.1111 | ±0.0022 |
| 34.5 | 8.34 | 0.0917 | ±0.0028 |

## Ordering F3-2

The phonons are the learned potential's, from a supercell of 1736 atoms. In each of 40 shells of Q, 0.25 1/Å thick, 100 vectors were drawn at random. The table gives S(Q, E) in thousandths of fm² per meV and atom, averaged over ranges of Q in 1/Å. Empty rows are skipped. Below the optical modes the scattering comes from few of the vectors, and is the least sure. Warming fills the low modes, but its thermal factor also weakens every one-phonon line, so the warm spectrum can lie under the cold one at high energies.

| Energy (meV) | 20 K, Q 0 to 2 | 20 K, Q 2 to 4 | 20 K, Q 4 to 6 | 20 K, Q 6 to 8 | 20 K, Q 8 to 10 | 300 K, Q 2 to 10 |
| --- | --- | --- | --- | --- | --- | --- |
| 0.0 to 1.1 | 1.3 | 26.9 | 42.0 | 26.3 | 121.4 | 292.0 |
| 1.1 to 2.2 | 3.0 | 27.5 | 53.6 | 147.6 | 155.4 | 438.2 |
| 2.2 to 3.2 | 6.5 | 60.5 | 163.1 | 178.3 | 309.9 | 657.7 |
| 3.2 to 4.3 | 5.7 | 52.6 | 133.4 | 252.7 | 395.6 | 571.9 |
| 4.3 to 5.4 | 8.4 | 84.8 | 187.3 | 362.0 | 574.5 | 654.8 |
| 5.4 to 6.5 | 11.9 | 104.6 | 246.1 | 407.8 | 660.6 | 656.8 |
| 6.5 to 7.6 | 16.3 | 158.8 | 351.9 | 606.5 | 938.0 | 821.8 |
| 7.6 to 8.7 | 11.5 | 138.0 | 313.1 | 543.2 | 795.8 | 660.2 |
| 8.7 to 9.7 | 9.6 | 123.2 | 268.2 | 460.9 | 745.2 | 556.4 |
| 9.7 to 10.8 | 8.0 | 91.1 | 207.8 | 362.3 | 560.7 | 382.8 |
| 10.8 to 11.9 | 6.6 | 79.8 | 183.1 | 321.8 | 515.2 | 322.8 |
| 11.9 to 13.0 | 8.2 | 83.9 | 204.0 | 362.7 | 528.2 | 313.7 |
| 13.0 to 14.1 | 6.5 | 60.7 | 142.8 | 258.4 | 385.3 | 203.6 |
| 14.1 to 15.1 | 1.0 | 11.9 | 31.3 | 50.6 | 71.3 | 39.0 |
| 15.1 to 16.2 | 1.8 | 18.9 | 40.5 | 82.8 | 122.4 | 59.4 |
| 16.2 to 17.3 | 1.0 | 8.4 | 18.2 | 32.5 | 56.4 | 26.1 |
| 17.3 to 18.4 | 0.4 | 3.1 | 7.1 | 11.2 | 17.5 | 9.1 |
| 18.4 to 19.5 | 1.7 | 12.3 | 31.8 | 58.0 | 86.6 | 42.2 |
| 19.5 to 20.5 | 1.1 | 8.9 | 20.5 | 38.7 | 60.7 | 28.2 |
| 20.5 to 21.6 | 2.1 | 11.7 | 26.9 | 51.2 | 81.8 | 38.7 |
| 21.6 to 22.7 | 2.2 | 15.2 | 42.8 | 79.1 | 103.6 | 53.6 |
| 22.7 to 23.8 | 1.7 | 9.5 | 26.7 | 51.2 | 75.1 | 33.5 |
| 23.8 to 24.9 | 3.1 | 13.3 | 38.3 | 73.0 | 108.6 | 48.4 |
| 24.9 to 26.0 | 2.3 | 11.1 | 33.5 | 57.0 | 89.4 | 38.1 |
| 26.0 to 27.0 | 3.5 | 17.6 | 52.2 | 98.2 | 137.0 | 58.0 |
| 27.0 to 28.1 | 4.6 | 20.1 | 60.7 | 104.3 | 155.7 | 63.0 |
| 28.1 to 29.2 | 5.8 | 27.4 | 80.0 | 144.4 | 197.1 | 78.6 |
| 29.2 to 30.3 | 6.4 | 26.2 | 77.3 | 145.9 | 213.1 | 78.9 |
| 30.3 to 31.4 | 4.5 | 20.9 | 61.6 | 112.2 | 152.6 | 57.4 |
| 31.4 to 32.4 | 3.3 | 14.2 | 38.6 | 78.1 | 104.6 | 35.7 |
| 32.4 to 33.5 | 3.3 | 16.6 | 48.8 | 79.4 | 111.1 | 37.5 |
| 33.5 to 34.6 | 3.6 | 19.0 | 48.8 | 95.1 | 130.1 | 41.1 |
| 34.6 to 35.7 | 3.4 | 18.5 | 52.9 | 91.2 | 130.1 | 40.9 |
| 35.7 to 36.8 | 2.6 | 11.5 | 34.8 | 61.7 | 85.4 | 26.7 |
| 36.8 to 37.8 | 0.7 | 3.1 | 9.8 | 17.0 | 24.0 | 8.6 |
| 37.8 to 38.9 | 0.9 | 3.9 | 11.7 | 21.2 | 30.0 | 11.1 |
| 38.9 to 40.0 | 0.7 | 3.3 | 9.2 | 17.9 | 23.4 | 8.7 |
| 40.0 to 41.1 | 0.4 | 2.2 | 6.6 | 12.1 | 16.5 | 6.1 |
| 41.1 to 42.2 | 0.1 | 0.6 | 1.3 | 2.7 | 3.8 | 1.3 |

These are the peaks of the mean spectrum at 20 K. A peak is a bin, 0.54 meV wide, that stands over three combined standard errors above the dip between it and any higher one. The search starts after the first bin that lies wholly above 0.1 THz, and at most the ten highest are listed.

| Energy (meV) | THz | S (fm² per meV and atom) | Standard error of S over ten batches of directions |
| --- | --- | --- | --- |
| 6.8 | 1.63 | 0.5157 | ±0.0101 |
| 8.4 | 2.03 | 0.4805 | ±0.0138 |
| 12.7 | 3.07 | 0.3225 | ±0.0066 |
| 15.9 | 3.86 | 0.0904 | ±0.0034 |
| 24.6 | 5.95 | 0.0798 | ±0.0022 |
| 26.2 | 6.34 | 0.0833 | ±0.0024 |
| 27.3 | 6.60 | 0.1072 | ±0.0020 |
| 28.9 | 6.99 | 0.1301 | ±0.0012 |
| 33.2 | 8.04 | 0.0950 | ±0.0025 |
| 35.4 | 8.56 | 0.0855 | ±0.0018 |

## Ordering F3-6

The phonons are the learned potential's, from a supercell of 1736 atoms. In each of 40 shells of Q, 0.25 1/Å thick, 100 vectors were drawn at random. The table gives S(Q, E) in thousandths of fm² per meV and atom, averaged over ranges of Q in 1/Å. Empty rows are skipped. Below the optical modes the scattering comes from few of the vectors, and is the least sure. Warming fills the low modes, but its thermal factor also weakens every one-phonon line, so the warm spectrum can lie under the cold one at high energies.

| Energy (meV) | 20 K, Q 0 to 2 | 20 K, Q 2 to 4 | 20 K, Q 4 to 6 | 20 K, Q 6 to 8 | 20 K, Q 8 to 10 | 300 K, Q 2 to 10 |
| --- | --- | --- | --- | --- | --- | --- |
| 0.0 to 1.1 | 1.8 | 26.6 | 44.6 | 45.7 | 29.0 | 259.5 |
| 1.1 to 2.2 | 4.0 | 33.3 | 76.9 | 133.0 | 190.7 | 495.6 |
| 2.2 to 3.4 | 6.2 | 52.2 | 148.6 | 187.4 | 304.3 | 612.3 |
| 3.4 to 4.5 | 6.5 | 66.4 | 148.3 | 291.9 | 447.1 | 625.1 |
| 4.5 to 5.6 | 7.9 | 81.3 | 182.0 | 335.2 | 537.1 | 594.8 |
| 5.6 to 6.7 | 16.2 | 134.8 | 307.6 | 508.6 | 784.8 | 750.7 |
| 6.7 to 7.9 | 14.3 | 151.8 | 341.7 | 586.5 | 891.7 | 762.6 |
| 7.9 to 9.0 | 10.7 | 131.6 | 300.0 | 524.9 | 784.9 | 627.0 |
| 9.0 to 10.1 | 8.6 | 114.8 | 250.2 | 427.9 | 691.5 | 495.1 |
| 10.1 to 11.2 | 7.3 | 90.0 | 203.7 | 351.1 | 540.4 | 355.2 |
| 11.2 to 12.3 | 7.3 | 78.5 | 184.2 | 334.2 | 517.7 | 301.6 |
| 12.3 to 13.5 | 6.7 | 66.3 | 160.5 | 290.3 | 422.2 | 237.2 |
| 13.5 to 14.6 | 3.1 | 30.8 | 75.7 | 126.8 | 189.1 | 103.5 |
| 14.6 to 15.7 | 2.2 | 21.9 | 49.8 | 91.9 | 135.2 | 68.3 |
| 15.7 to 16.8 | 1.1 | 11.1 | 26.2 | 49.6 | 72.4 | 34.8 |
| 16.8 to 17.9 | 0.6 | 5.4 | 10.0 | 17.2 | 31.2 | 14.2 |
| 17.9 to 19.1 | 0.9 | 6.5 | 17.6 | 29.5 | 46.9 | 22.2 |
| 19.1 to 20.2 | 1.1 | 8.2 | 19.1 | 37.4 | 56.6 | 26.4 |
| 20.2 to 21.3 | 1.8 | 10.9 | 25.7 | 46.7 | 70.5 | 34.7 |
| 21.3 to 22.4 | 2.4 | 15.7 | 41.0 | 78.8 | 112.7 | 53.9 |
| 22.4 to 23.6 | 1.9 | 11.6 | 33.7 | 59.3 | 82.3 | 40.3 |
| 23.6 to 24.7 | 2.8 | 11.8 | 32.2 | 63.1 | 100.4 | 43.4 |
| 24.7 to 25.8 | 3.2 | 16.2 | 47.6 | 86.0 | 124.3 | 54.0 |
| 25.8 to 26.9 | 4.2 | 18.7 | 57.4 | 105.5 | 156.9 | 63.0 |
| 26.9 to 28.0 | 4.6 | 20.7 | 61.9 | 106.8 | 152.2 | 63.3 |
| 28.0 to 29.2 | 6.7 | 30.2 | 88.9 | 168.0 | 231.1 | 90.1 |
| 29.2 to 30.3 | 5.2 | 22.5 | 67.3 | 121.2 | 179.3 | 68.0 |
| 30.3 to 31.4 | 3.9 | 18.1 | 53.0 | 97.7 | 130.9 | 48.1 |
| 31.4 to 32.5 | 3.6 | 16.4 | 43.8 | 84.0 | 115.8 | 38.1 |
| 32.5 to 33.7 | 2.4 | 12.0 | 34.6 | 59.2 | 89.9 | 27.5 |
| 33.7 to 34.8 | 4.0 | 21.5 | 56.6 | 104.0 | 139.6 | 44.3 |
| 34.8 to 35.9 | 3.1 | 17.4 | 47.8 | 85.8 | 117.3 | 36.1 |
| 35.9 to 37.0 | 2.8 | 12.1 | 38.3 | 68.4 | 95.1 | 28.7 |
| 37.0 to 38.1 | 0.5 | 2.4 | 7.4 | 12.6 | 17.6 | 6.2 |
| 38.1 to 39.3 | 0.6 | 2.2 | 7.1 | 12.9 | 17.7 | 6.8 |
| 39.3 to 40.4 | 0.3 | 1.7 | 4.5 | 8.6 | 11.8 | 4.1 |
| 40.4 to 41.5 | 0.3 | 1.5 | 4.7 | 8.6 | 12.4 | 4.1 |
| 41.5 to 42.6 | 0.2 | 0.8 | 2.4 | 5.1 | 6.8 | 2.4 |
| 42.6 to 43.7 | 0.1 | 0.6 | 1.9 | 2.7 | 4.6 | 1.6 |

These are the peaks of the mean spectrum at 20 K. A peak is a bin, 0.56 meV wide, that stands over three combined standard errors above the dip between it and any higher one. The search starts after the first bin that lies wholly above 0.1 THz, and at most the ten highest are listed.

| Energy (meV) | THz | S (fm² per meV and atom) | Standard error of S over ten batches of directions |
| --- | --- | --- | --- |
| 7.0 | 1.70 | 0.5048 | ±0.0067 |
| 12.6 | 3.05 | 0.3034 | ±0.0055 |
| 15.4 | 3.73 | 0.1203 | ±0.0023 |
| 19.4 | 4.68 | 0.0364 | ±0.0013 |
| 22.2 | 5.36 | 0.0668 | ±0.0023 |
| 26.6 | 6.44 | 0.0884 | ±0.0017 |
| 28.9 | 6.98 | 0.1306 | ±0.0011 |
| 33.9 | 8.21 | 0.1028 | ±0.0033 |
| 36.2 | 8.75 | 0.1068 | ±0.0018 |
| 38.4 | 9.29 | 0.0112 | ±0.0003 |

## Limits

As a test, six supercells were drawn from the harmonic phonons' own distribution of displacements, with zero-point motion. This is the rms force that the harmonic constants miss in them, as a share of the whole, at the first of 100, 300 and 600 K where it passes 40%. The test's supercell is smaller than the phonons', and has harmonic constants of its own. A large share need not shift an element's mean frequency much.

| T (K) | All atoms of ordering F3-1 | S | Cl | Zn | Se | Sb |
| --- | --- | --- | --- | --- | --- | --- |
| 600 | 35% | 29% | 41% | 37% | 30% | 29% |

| T (K) | All atoms of ordering F3-2 | S | Cl | Zn | Se | Sb |
| --- | --- | --- | --- | --- | --- | --- |
| 600 | 34% | 29% | 41% | 37% | 29% | 29% |

| T (K) | All atoms of ordering F3-6 | S | Cl | Zn | Se | Sb |
| --- | --- | --- | --- | --- | --- | --- |
| 600 | 34% | 29% | 42% | 37% | 29% | 27% |

The bars cover the sampling alone. Incoherent scattering, absorption, scattering by several phonons and the modes' widths are left out, as is which Q and E an instrument can reach. For Cl in ordering F3-1 41% of the rms force isn't harmonic at 600 K, so that element's motion is rough from there. For Cl in ordering F3-2 41% of the rms force isn't harmonic at 600 K, so that element's motion is rough from there. For Cl in ordering F3-6 42% of the rms force isn't harmonic at 600 K, so that element's motion is rough from there. No separate long-range electric term is added to the phonons, so the splitting of longitudinal from transverse optical modes is missing at Γ and rough near it.
